# Growing a film: the amorphous limit and substrates: SrCoCu3O4, polymorph S60

The nominal charges in SrCoCu3O4 are Sr +2, Co +3, Cu +1 and O -2.

Five copies of S1, of 108 atoms each, were melted in the learned potential at 2500 K, which is superheated and no melting point, and held there for 8 ps. Each liquid was relaxed as it stood, and also cooled from 1875 to 500 K at 43 K/ps and then relaxed.

To melt it, the crystal was expanded and heated in steps. The slowest element's mean square displacement in each step, as the median of the five, and then in each held liquid over its second half:
```
1200 K  0.75 Å²
1600 K  2.71 Å²
2000 K  3.55 Å²
2500 K  9.21 Å²
in the liquids: 14.5 14.2 16.2 11.7 12.3 Å²
```

Energies in meV/atom at 0 K. Strongest Bragg peak (S1 has 0.76; above 0.5 not counted as a glass). Share of the nominal anions bonded to another one.
```
melt  quench   E - E(S1)  V/V(S1)  Bragg peak  paired anions
   1  at once     +144.1     1.06        0.20           0.00
   2  at once     +142.5     1.10        0.18           0.00
   3  at once     +166.6     1.13        0.23           0.00
   4  at once     +132.5     1.10        0.17           0.00
   5  at once     +144.1     1.13        0.20           0.00
   1  cooled       +81.5     1.08        0.18           0.00
   2  cooled       +92.0     1.06        0.16           0.00
   3  cooled       +84.5     1.05        0.19           0.00
   4  cooled       +81.3     1.08        0.18           0.00
   5  cooled      +100.2     1.05        0.19           0.00
at once: 5 glasses, lowest +132.5, mean +146.0, standard deviation 12.5
cooled: 5 glasses, lowest +81.3, mean +87.9, standard deviation 8.1
```

The samples are small and were cooled in picoseconds, so a real amorphous film would lie lower, and the limit is an upper bound. The standard deviation is between melts, and leaves out the error of the potential. Only lattices were compared, with nothing calculated of the interface or of reactions at it. Matches in large cells often arise by chance.

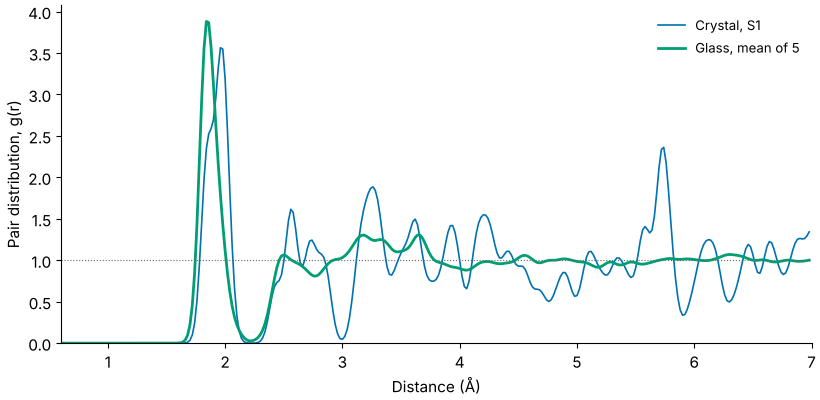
The pair distribution of all atoms in S1 and in the cooled glasses, broadened by 0.05 Å.

Each close polymorph's matches follow. Planes are indexed in the conventional cell on the first line, and a positive strain stretches the film.

```
S60: Pnma, a b c 10.554 6.194 7.601, angles 90.0 90.0 90.0, from DFT
substrate  face        film plane  cells, film:substrate  area (Å²)  film's strains (%)
SiC        (0 0 0 1)   (0 0 1)                       1:8       65.5  +0.89 -0.74
AlN        (0 0 0 1)   (0 0 1)                       1:8       66.6  +1.79 +0.15
BaF2       (1 1 0)     (1 0 1)                       1:3       80.6  +0.56 -0.45
MgF2       (1 1 0)     (1 0 1)                       1:4       78.8  -0.07 -2.16
CaF2       (1 1 0)     (0 1 0)                       1:4       82.9  +2.57 +0.71
Au         (1 1 1)     (0 1 0)                      1:11       80.2  +2.81 -2.77
substrates that match: 7 of 29, the first 6 shown
```

```
S73: Cc, a b c 8.891 9.151 6.164, angles 90.0 94.3 90.0, from DFT
substrate  face        film plane  cells, film:substrate  area (Å²)  film's strains (%)
LiF        (0 0 1)     (0 0 1)                       1:5       39.5  +0.02 -2.82
MgF2       (1 1 0)     (1 1 1)                       1:3       59.1  +2.15 -0.40
CdTe       (1 1 0)     (1 1 1)                       1:2       60.2  +2.73 +0.90
TiO2       (1 1 0)     (1 1 1)                       1:3       57.4  +1.73 -2.86
Ge         (0 0 1)     (0 0 1)                       2:5       79.9  +0.55 -2.30
GaAs       (0 0 1)     (0 0 1)                       2:5       79.8  +0.46 -2.39
substrates that match: 10 of 29, the first 6 shown
```

```
S108: P1, a b c 6.215 6.413 12.846, angles 90.4 90.1 90.4, from DFT
substrate  face        film plane  cells, film:substrate  area (Å²)  film's strains (%)
LiF        (0 0 1)     (0 0 1)                       1:5       39.5  +1.22 -1.97
MgF2       (1 1 0)     (0 0 1)                       1:2       39.4  +1.37 -2.52
KCl        (0 0 1)     (0 0 1)                       1:2       38.8  +0.29 -2.88
TiO2       (0 0 1)     (1 0 0)                       1:4       84.0  +1.35 +0.63
GaAs       (0 0 1)     (0 0 1)                       2:5       79.8  +1.67 -1.54
Ge         (0 0 1)     (0 0 1)                       2:5       79.9  +1.76 -1.45
substrates that match: 12 of 29, the first 6 shown
```

```
S14: Cm, a b c 14.791 8.181 8.736, angles 90.0 117.1 90.0, from DFT
substrate  face        film plane  cells, film:substrate  area (Å²)  film's strains (%)
Pt         (1 1 1)     (0 0 1)                       1:9       60.1  +1.87 -2.41
InP        (1 1 1)     (0 0 1)                       1:4       60.0  +1.76 -2.52
MgO        (0 0 1)     (2 0 -1)                      1:8       70.1  +2.35 -1.41
ZnO        (0 0 0 1)   (1 1 1)                      1:11       99.4  +1.22 -2.80
LiF        (0 0 1)     (0 0 1)                      2:15      118.6  +1.06 -2.99
substrates that match: 5 of 29
```

```
S134: P1, a b c 6.219 6.346 13.053, angles 89.6 89.9 89.9, from DFT
substrate  face        film plane  cells, film:substrate  area (Å²)  film's strains (%)
LiF        (0 0 1)     (0 0 1)                       1:5       39.5  +1.11 -0.91
KCl        (0 0 1)     (0 0 1)                       1:2       38.8  +0.18 -1.82
MgF2       (1 1 0)     (0 0 1)                       1:2       39.4  +2.41 -2.56
BaF2       (0 0 1)     (0 0 1)                       1:2       38.0  -0.86 -2.84
MgO        (0 0 1)     (0 0 1)                       2:9       78.9  +0.98 -1.04
KTaO3      (0 0 1)     (0 0 1)                       2:5       79.3  +1.23 -0.79
substrates that match: 12 of 29, the first 6 shown
```

```
S185: P1, a b c 6.181 6.453 6.490, angles 89.1 88.2 89.5, from DFT
substrate  face        film plane  cells, film:substrate  area (Å²)  film's strains (%)
MgF2       (1 1 0)     (0 0 1)                       1:2       39.4  +0.78 -2.02
LiF        (0 0 1)     (0 0 1)                       1:5       39.5  +1.79 -2.59
TiO2       (0 0 1)     (1 0 0)                       1:2       42.0  +0.99 -0.68
CdTe       (0 0 1)     (1 0 0)                       1:2       42.6  +1.65 -0.03
KBr        (0 0 1)     (1 0 0)                       1:2       42.7  +1.86 +0.18
BaF2       (1 1 0)     (0 0 1)                       2:3       80.6  +1.46 -0.35
substrates that match: 13 of 29, the first 6 shown
```

```
F1: C2/c, a b c 7.993 8.181 7.437, angles 90.0 92.8 90.0, from DFT, at this ordering's positions with shared sites taken as one
substrate  face        film plane  cells, film:substrate  area (Å²)  film's strains (%)
MgAl2O4    (0 0 1)     (0 0 1)                       1:1       32.5  +0.90 -1.42
Ge         (0 0 1)     (0 0 1)                       1:2       32.0  +0.04 -2.26
GaAs       (0 0 1)     (0 0 1)                       1:2       31.9  -0.04 -2.34
KTaO3      (0 0 1)     (0 0 1)                       1:2       31.7  -0.36 -2.65
LiF        (0 0 1)     (0 0 1)                       1:4       31.6  -0.48 -2.77
ZnO        (0 0 0 1)   (1 1 1)                       1:6       54.2  +1.75 -2.24
substrates that match: 8 of 29, the first 6 shown
```

```
F2: P2_1/m, a b c 8.597 4.090 14.030, angles 90.0 106.6 90.0, from DFT, at this ordering's positions with shared sites taken as one
substrate  face        film plane  cells, film:substrate  area (Å²)  film's strains (%)
MgO        (0 0 1)     (0 0 1)                       1:4       35.1  +2.37 -2.60
InP        (1 1 1)     (1 0 -1)                      1:4       60.0  +1.78 +1.46
Ge         (1 1 1)     (1 0 0)                       1:4       55.4  -1.28 -2.24
GaAs       (1 1 1)     (1 0 0)                       1:4       55.3  -1.37 -2.32
KTaO3      (1 1 0)     (0 0 1)                       2:3       67.3  -1.75 -2.63
AlN        (0 0 0 1)   (1 0 -1)                     2:14      116.6  +0.32 +0.01
substrates that match: 10 of 29, the first 6 shown
```

```
S19: Pm, a b c 8.602 4.085 20.173, angles 90.0 92.0 90.0, from DFT
substrate  face        film plane  cells, film:substrate  area (Å²)  film's strains (%)
MgO        (0 0 1)     (0 0 1)                       1:4       35.1  +2.49 -2.66
Ge         (1 1 0)     (0 0 1)                       2:3       67.8  -1.40 -2.12
GaAs       (1 1 0)     (0 0 1)                       2:3       67.7  -1.48 -2.21
KTaO3      (1 1 0)     (0 0 1)                       2:3       67.3  -1.80 -2.52
InP        (1 1 0)     (0 0 1)                       2:3       73.5  +2.65 +1.90
LiF        (0 0 1)     (1 0 0)                      1:10       79.1  -1.43 -2.64
substrates that match: 6 of 29
```

```
S17: Pm, a b c 6.786 4.130 16.759, angles 90.0 95.1 90.0, from DFT
substrate  face        film plane  cells, film:substrate  area (Å²)  film's strains (%)
InP        (0 0 1)     (1 0 0)                       1:4       69.3  +0.79 -0.65
MgO        (0 0 1)     (1 0 0)                       1:8       70.1  +1.37 -0.08
substrates that match: 2 of 29
```

Those substrates' conventional cells, in Å, as relaxed in r²SCAN+rVV10:
```
SiC      P6_3mc    3.074 3.074 10.063
AlN      P6_3mc    3.101 3.101 4.969
BaF2     Fm-3m     6.166 6.166 6.166
MgF2     P4_2/mnm  4.595 4.595 3.030
CaF2     Fm-3m     5.413 5.413 5.413
Au       Fm-3m     4.103 4.103 4.103
LiF      Fm-3m     3.977 3.977 3.977
CdTe     F-43m     6.523 6.523 6.523
TiO2     P4_2/mnm  4.583 4.583 2.951
Ge       Fd-3m     5.654 5.654 5.654
GaAs     F-43m     5.649 5.649 5.649
KCl      Fm-3m     6.230 6.230 6.230
Pt       Fm-3m     3.929 3.929 3.929
InP      F-43m     5.887 5.887 5.887
MgO      Fm-3m     4.187 4.187 4.187
ZnO      P6_3mc    3.231 3.231 5.201
KTaO3    Pm-3m     3.982 3.982 3.982
KBr      Fm-3m     6.537 6.537 6.537
MgAl2O4  Fd-3m     8.064 8.064 8.064
```
